# Inelastic neutron scattering: RbXeF3, polymorph S2

The nominal charges in RbXeF3 are Rb +1, Xe +2 and F -1.

The phonons here are calculated in the learned interatomic potential that was used for the structure search.

A neutron that creates a phonon loses that phonon's energy, so the scattering at each momentum transfer Q maps the spectrum. For one mode of angular frequency ω and eigenvector e, the strength is |Σ b·exp(−Q·U·Q/2)·(Q·e)/√m|²·(n + 1)·ħ/(2ω). Σ runs over the primitive cell's N atoms, b is the natural element's coherent scattering length in pymatgen's table, U the atom's mean square displacement, m its mass and n the mode's occupation. The dynamical matrix is taken at Q with the atoms' positions in its phases, so e already holds the phase factor through which the atoms interfere. S(Q, E) is the sum of the strengths in an energy bin, averaged over the directions of Q, and divided by N and by the bin's width. Modes under 0.1 THz are left out.

## Polymorph S2

The phonons are the learned potential's, from a supercell of 1580 atoms. In each of 40 shells of Q, 0.25 1/Å thick, 100 vectors were drawn at random. The table gives S(Q, E) in thousandths of fm² per meV and atom, averaged over ranges of Q in 1/Å. Empty rows are skipped. Below the optical modes the scattering comes from few of the vectors, and is the least sure. Warming fills the low modes, but its thermal factor also weakens every one-phonon line, so the warm spectrum can lie under the cold one at high energies.

| Energy (meV) | 20 K, Q 0 to 2 | 20 K, Q 2 to 4 | 20 K, Q 4 to 6 | 20 K, Q 6 to 8 | 20 K, Q 8 to 10 | 300 K, Q 2 to 10 |
| --- | --- | --- | --- | --- | --- | --- |
| 0.0 to 1.8 | 1.4 | 10.2 | 27.9 | 38.8 | 54.7 | 144.9 |
| 1.8 to 3.7 | 2.2 | 36.5 | 78.3 | 150.7 | 171.9 | 321.7 |
| 3.7 to 5.5 | 4.7 | 62.8 | 160.2 | 288.6 | 352.0 | 417.6 |
| 5.5 to 7.4 | 7.3 | 88.0 | 206.6 | 399.3 | 526.4 | 469.0 |
| 7.4 to 9.2 | 9.0 | 97.2 | 223.6 | 401.0 | 580.7 | 399.9 |
| 9.2 to 11.0 | 9.9 | 79.3 | 196.9 | 332.8 | 464.8 | 289.1 |
| 11.0 to 12.9 | 9.6 | 64.0 | 158.3 | 258.3 | 353.0 | 174.7 |
| 12.9 to 14.7 | 8.9 | 51.3 | 154.2 | 258.1 | 349.3 | 156.7 |
| 14.7 to 16.6 | 5.6 | 30.2 | 76.3 | 137.3 | 181.2 | 72.9 |
| 16.6 to 18.4 | 2.8 | 20.9 | 53.4 | 81.8 | 114.8 | 46.4 |
| 18.4 to 20.2 | 5.7 | 31.7 | 76.5 | 134.0 | 180.5 | 68.2 |
| 20.2 to 22.1 | 3.5 | 20.5 | 41.1 | 69.3 | 93.8 | 41.8 |
| 22.1 to 23.9 | 3.4 | 17.0 | 40.6 | 67.3 | 103.6 | 39.6 |
| 23.9 to 25.7 | 2.9 | 15.3 | 44.0 | 67.1 | 88.9 | 36.3 |
| 25.7 to 27.6 | 4.2 | 31.5 | 75.1 | 126.5 | 154.2 | 51.8 |
| 27.6 to 29.4 | 4.3 | 32.3 | 74.4 | 124.0 | 166.9 | 46.5 |
| 29.4 to 31.3 | 2.8 | 17.2 | 39.4 | 70.9 | 100.0 | 25.7 |
| 31.3 to 33.1 | 3.4 | 20.7 | 46.4 | 84.9 | 112.8 | 30.6 |
| 33.1 to 34.9 | 0.5 | 2.1 | 3.6 | 5.4 | 9.3 | 2.6 |
| 57.0 to 58.9 | 0.0 | 0.0 | 0.0 | 0.0 | 0.0 | 0.0 |
| 58.9 to 60.7 | 0.4 | 1.4 | 2.5 | 6.1 | 9.2 | 1.7 |
| 60.7 to 62.5 | 0.3 | 3.7 | 9.9 | 16.1 | 25.9 | 5.0 |
| 62.5 to 64.4 | 3.2 | 18.5 | 51.6 | 77.2 | 112.8 | 23.8 |
| 64.4 to 66.2 | 1.0 | 4.9 | 11.5 | 21.0 | 30.3 | 6.1 |
| 66.2 to 68.1 | 0.3 | 1.4 | 4.1 | 6.4 | 8.9 | 1.9 |
| 68.1 to 69.9 | 0.1 | 0.7 | 2.1 | 2.8 | 3.8 | 0.8 |
| 69.9 to 71.7 | 0.0 | 0.3 | 0.7 | 0.7 | 0.5 | 0.2 |

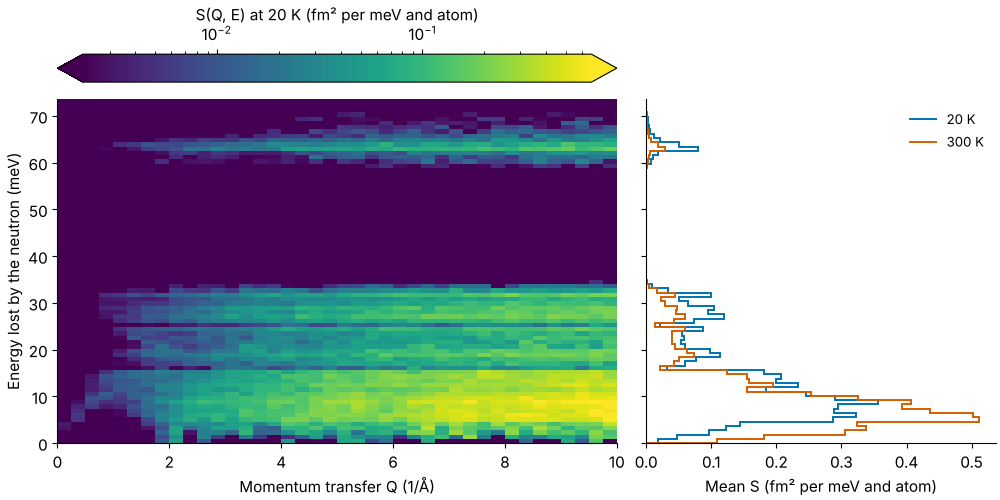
The coherent one-phonon scattering by a powder of S2 at 20 K (left, on a logarithmic scale), and its mean over Q from 2 to 10 1/Å at two temperatures (right). The speckle comes from sampling 100 vectors in each shell of Q.

These are the peaks of the mean spectrum at 20 K. A peak is a bin, 0.92 meV wide, that stands over three combined standard errors above the dip between it and any higher one. The search starts after the first bin that lies wholly above 0.1 THz, and at most the ten highest are listed.

| Energy (meV) | THz | S (fm² per meV and atom) | Standard error of S over ten batches of directions |
| --- | --- | --- | --- |
| 8.7 | 2.11 | 0.3560 | ±0.0068 |
| 12.4 | 3.00 | 0.2325 | ±0.0053 |
| 18.9 | 4.56 | 0.1139 | ±0.0043 |
| 24.4 | 5.89 | 0.0866 | ±0.0020 |
| 27.1 | 6.56 | 0.1195 | ±0.0018 |
| 31.7 | 7.67 | 0.0991 | ±0.0036 |
| 63.0 | 15.23 | 0.0798 | ±0.0033 |

## Limits

As a test, six supercells were drawn from the harmonic phonons' own distribution of displacements, with zero-point motion. This is the rms force that the harmonic constants miss in them, as a share of the whole, at the first of 100, 300 and 600 K where it passes 40%. The test's supercell is smaller than the phonons', and has harmonic constants of its own. A large share need not shift an element's mean frequency much.

| T (K) | All atoms of S2 | F | Rb | Xe |
| --- | --- | --- | --- | --- |
| 600 | 54% | 59% | 67% | 34% |

The bars cover the sampling alone. Incoherent scattering, absorption, scattering by several phonons and the modes' widths are left out, as is which Q and E an instrument can reach. In S2 54% of the rms force at 600 K isn't harmonic, so its values at that temperature and above are rough. No separate long-range electric term is added to the phonons, so the splitting of longitudinal from transverse optical modes is missing at Γ and rough near it.
